# Core-level photoemission: Ba2AuF7, polymorph S1

The nominal charges in Ba2AuF7 are Ba +2, Au +3 and F -1.

A core electron's binding energy is the cost of taking it out, and has two parts. The first is the depth of its level in the ground state, which follows the electrostatic potential at the atom. The second is the energy that the other electrons gain as they screen the hole. The second's change between crystals can outweigh the first's, so both are calculated. What the hole adds to the depth is E(hole) − E(ground) + the level in that supercell + the images' correction, or in a metal less the Fermi level in place of that correction. Softer PAW files move the zero of all levels, so a supercell's level differs from that in the crystal's own cell.

The depths come from the crystal's own cell, in r²SCAN at a cutoff of 500 eV, on the structure that r²SCAN+rVV10 relaxed. They are repeated in LAK, a meta-GGA of another design, for an error bar. A level includes exchange and correlation, and feels the potential over its own shell, so its shifts differ from shell to shell, and from those of the electrostatic potential at the core. The holes are made one at a time in supercells, in the same functional at 450 eV with the atoms held, and with softer PAW files for the atoms that only screen. They are made on sites that are picked to differ in depth and in neighbours, and each other site takes the screening of the one that is most like it in both.

Every energy with a hole holds a constant of that atom's PAW file, so the sums below aren't binding energies, and only their differences between crystals or sites have meaning. Each crystal's energies are counted from its own valence top, or from its Fermi level if it has no gap. A spectrometer counts from the Fermi level, whose place in a gap depends on the sample, so a measurement would shift all of one insulator's lines together, and their spacings are the safer test. Spin–orbit partners, multiplets and satellites aren't calculated.

Polymorph S1 has the space group C2/m and 20 atoms in its cell.

For reference, BaAu2F8 and BaF2 are relaxed in the same way and put through the same calculation. They made up the lowest mixture of competing phases at 0 K in the learned potential of the structure search. DFT may favour another mixture, so a sample that split could hold other phases, with other spectra.

## Ba2AuF7, polymorph S1

Within 0.02 Å its space group is C2/m, and its cell of 20 atoms has these vectors in Å, which fix x, y and z: a₁ = (0.0000, 5.4201, 0.0000); a₂ = (-1.1519, 0.0000, 6.4918); a₃ = (9.2092, -2.7101, 0.0119). Each atom's number in VASP's tables for this cell (a supercell has its own), its site and its fractional coordinates are:

```
  1 F1    0.05970 0.67585 0.11940
  2 F2    0.75019 0.00000 0.00000
  3 F3    0.43734 0.61704 0.87468
  4 F3    0.56266 0.38296 0.12532
  5 F1    0.94030 0.32415 0.88060
  6 F4    0.56525 0.90589 0.63817
  7 F4    0.43475 0.09411 0.36183
  8 F5    0.56150 0.39350 0.61764
  9 F5    0.43850 0.60650 0.38236
 10 F4    0.92708 0.09411 0.36183
 11 F4    0.07292 0.90589 0.63817
 12 F2    0.24981 0.00000 0.00000
 13 F5    0.05614 0.39350 0.61764
 14 F5    0.94386 0.60650 0.38236
 15 Ba1   0.42069 0.21895 0.84138
 16 Ba2   0.91969 0.70454 0.83939
 17 Ba1   0.57931 0.78105 0.15862
 18 Ba2   0.08031 0.29546 0.16061
 19 Au1   0.25453 0.75468 0.50905
 20 Au1   0.74548 0.24532 0.49095
```

| Site | Atoms in the cell | Neighbours (within 1.2 times either atom's nearest, as they are or scaled by covalent radii, with no atom but hydrogen between; a cation among anions lists only those) |
| --- | --- | --- |
| F1 | 2 | 4 Ba at 2.60–2.81 Å; 5 F at 2.87–2.91 Å |
| F2 | 2 | 4 Ba at 2.61–2.61 Å; 6 F at 2.71–2.92 Å |
| F3 | 2 | 4 Ba at 2.59–2.80 Å; 5 F at 2.91–2.99 Å |
| F4 | 4 | 1 Au at 1.94 Å; 2 Ba at 2.82–2.86 Å |
| F5 | 4 | 1 Au at 1.93 Å; 2 F at 2.87–2.91 Å; 2 Ba at 2.88–2.95 Å |
| Ba1 | 2 | 10 F at 2.59–2.88 Å |
| Ba2 | 2 | 10 F at 2.60–2.95 Å |
| Au1 | 2 | 4 F at 1.93–1.94 Å |

The ground state in r²SCAN, on a 5×4×3 mesh, where the highest filled level is at 0.8476 and the lowest empty one at 3.0483 eV. Its core levels, by atom, are:

```
       N       E                     dE             d eps       ncg     rms          rms(c)
DAV:  11    -0.315029478455E+03    0.11604E-05   -0.19645E-06  4960   0.203E-02
   1 F= -.31502948E+03 E0= -.31502948E+03  d E =-.901648E-43

the core state eigenenergies are
   1-  1s   -665.1153
   2-  1s   -665.0282
   3-  1s   -665.2057
   4-  1s   -665.2057
   5-  1s   -665.1154
   6-  1s   -667.7787
   7-  1s   -667.7782
   8-  1s   -667.6114
   9-  1s   -667.6112
  10-  1s   -667.7783
  11-  1s   -667.7786
  12-  1s   -665.0282
  13-  1s   -667.6115
  14-  1s   -667.6110
  15-  1s -37375.1706  2s  -5927.5905  2p  -5321.0422  3s  -1254.8450  3p  -1059.2276
       3d   -775.4957  4s   -242.9670  4p   -179.2597  4d    -86.2342
  16-  1s -37375.1801  2s  -5927.5994  2p  -5321.0512  3s  -1254.8532  3p  -1059.2359
       3d   -775.5040  4s   -242.9744  4p   -179.2669  4d    -86.2412
  17-  1s -37375.1705  2s  -5927.5905  2p  -5321.0422  3s  -1254.8449  3p  -1059.2276
       3d   -775.4956  4s   -242.9670  4p   -179.2596  4d    -86.2341
  18-  1s -37375.1800  2s  -5927.5994  2p  -5321.0511  3s  -1254.8532  3p  -1059.2359
       3d   -775.5040  4s   -242.9743  4p   -179.2669  4d    -86.2411
  19-  1s -80959.4549  2s -14325.5421  2p -12392.3576  3s  -3399.4353  3p  -2837.1373
       3d  -2238.3896  4s   -747.8803  4p   -562.4512  4d   -339.5612  4f    -91.7982
  20-  1s -80959.4548  2s -14325.5421  2p -12392.3576  3s  -3399.4353  3p  -2837.1372
       3d  -2238.3896  4s   -747.8803  4p   -562.4512  4d   -339.5612  4f    -91.7982
```

The ground state in LAK, on a 5×4×3 mesh, where the highest filled level is at 0.9158 and the lowest empty one at 3.1785 eV. Its core levels, by atom, are:

```
       N       E                     dE             d eps       ncg     rms          rms(c)
DAV:  11     0.173637052543E+03    0.24682E-05   -0.33511E-06  4960   0.216E-02
   1 F= 0.17363705E+03 E0= 0.17363705E+03  d E =-.730953E-45

the core state eigenenergies are
   1-  1s   -666.0104
   2-  1s   -665.8811
   3-  1s   -666.1033
   4-  1s   -666.1033
   5-  1s   -666.0104
   6-  1s   -668.6755
   7-  1s   -668.6749
   8-  1s   -668.5129
   9-  1s   -668.5126
  10-  1s   -668.6751
  11-  1s   -668.6754
  12-  1s   -665.8811
  13-  1s   -668.5130
  14-  1s   -668.5125
  15-  1s -37401.2610  2s  -5942.5561  2p  -5337.2148  3s  -1260.7983  3p  -1065.4104
       3d   -782.5901  4s   -246.1389  4p   -182.3224  4d    -88.8345
  16-  1s -37401.2727  2s  -5942.5672  2p  -5337.2259  3s  -1260.8088  3p  -1065.4208
       3d   -782.6006  4s   -246.1483  4p   -182.3316  4d    -88.8434
  17-  1s -37401.2610  2s  -5942.5561  2p  -5337.2147  3s  -1260.7983  3p  -1065.4103
       3d   -782.5900  4s   -246.1389  4p   -182.3223  4d    -88.8344
  18-  1s -37401.2727  2s  -5942.5672  2p  -5337.2259  3s  -1260.8087  3p  -1065.4208
       3d   -782.6005  4s   -246.1483  4p   -182.3316  4d    -88.8434
  19-  1s -80993.6055  2s -14347.1523  2p -12416.0505  3s  -3409.1520  3p  -2847.4010
       3d  -2249.9767  4s   -752.5449  4p   -567.0586  4d   -344.2150  4f    -95.8195
  20-  1s -80993.6055  2s -14347.1523  2p -12416.0504  3s  -3409.1520  3p  -2847.4010
       3d  -2249.9767  4s   -752.5449  4p   -567.0586  4d   -344.2150  4f    -95.8195
```

A level's depth is the highest filled level less its own energy:

| Site | Shell | Depth in r²SCAN (eV) | Depth in LAK (eV) |
| --- | --- | --- | --- |
| F1 | 1s | 665.963 | 666.926 |
| F2 | 1s | 665.876 | 666.797 |
| F3 | 1s | 666.053 | 667.019 |
| F4 | 1s | 668.626 | 669.591 |
| F5 | 1s | 668.459 | 669.429 |
| Ba1 | 3d | 776.343 | 783.506 |
| Ba2 | 3d | 776.352 | 783.516 |
| Au1 | 4f | 92.646 | 96.735 |

Its holes are made in a supercell of 40 atoms, in which a hole's images lie at least 8.5 Å away. The electron leaves the cell, whose charge a uniform background cancels.

The charge's images are screened by the electrons' permittivity, which r²SCAN gives, for independent particles and at zero frequency, as:

```
  frequency dependent      REAL DIELECTRIC FUNCTION (independent particle, no local field effects) density-density
     E(ev)        X           Y           Z          XY          YZ          ZX
  --------------------------------------------------------------------------------------------------------------
    0.000000    2.847771    3.017566    2.823814    0.000000   -0.000000    0.306848
```

With it, Ewald's sum for a point charge in this supercell gives 0.824 eV, which the images have taken off the hole's energy and is added back.

A hole in F2's 1s shell, on a 2×2×2 mesh. The settings with the hole are below, and then the last cycles without it and with it.

```
ENCUT = 450
LREAL = Auto
NBANDS = 168
ISMEAR = 0
SIGMA = 0.03
METAGGA = R2SCAN
ICORELEVEL = 2
CLNT = 1
CLN = 1
CLL = 0
CLZ = 1
NELECT = 320.0

       N       E                     dE             d eps       ncg     rms          rms(c)
DAV:   8    -0.620693836091E+03    0.47859E-04   -0.17625E-04  2264   0.716E-02    0.152E-02
DAV:   9    -0.620693841837E+03   -0.57458E-05   -0.70207E-05  1688   0.293E-02
   1 F= -.62069384E+03 E0= -.62069384E+03  d E =-.324438E-19
the core state eigenenergies are
   1-  1s   -666.8476

       N       E                     dE             d eps       ncg     rms          rms(c)
DAV:  12    -0.799712504890E+03    0.49554E-04   -0.32725E-04  2832   0.746E-02    0.420E-02
DAV:  13    -0.799712513090E+03   -0.82005E-05   -0.91596E-05  1880   0.436E-02
   1 F= -.79971251E+03 E0= -.79971251E+03  d E =-.116532E-23
```

VASP's list of core levels for the supercell without the hole has it at -666.8476 eV. So the hole adds (-799.713) − (-620.694) + (-666.848) + 0.824 = -845.043 eV to the level's depth.

A hole in F3's 1s shell, on a 2×2×2 mesh. The settings with the hole are below, and then the last cycles without it and with it.

```
ENCUT = 450
LREAL = Auto
NBANDS = 168
ISMEAR = 0
SIGMA = 0.03
METAGGA = R2SCAN
ICORELEVEL = 2
CLNT = 1
CLN = 1
CLL = 0
CLZ = 1
NELECT = 320.0

       N       E                     dE             d eps       ncg     rms          rms(c)
DAV:   8    -0.620696338094E+03    0.48440E-04   -0.18231E-04  2280   0.724E-02    0.148E-02
DAV:   9    -0.620696344850E+03   -0.67559E-05   -0.64818E-05  1616   0.294E-02
   1 F= -.62069634E+03 E0= -.62069634E+03  d E =-.984294E-17
the core state eigenenergies are
   1-  1s   -667.0561

       N       E                     dE             d eps       ncg     rms          rms(c)
DAV:  12    -0.799624124970E+03    0.50387E-04   -0.66575E-04  3144   0.119E-01    0.433E-02
DAV:  13    -0.799624117229E+03    0.77407E-05   -0.15089E-04  2336   0.504E-02
   1 F= -.79962412E+03 E0= -.79962412E+03  d E =-.269836E-22
```

VASP's list of core levels for the supercell without the hole has it at -667.0561 eV. So the hole adds (-799.624) − (-620.696) + (-667.056) + 0.824 = -845.160 eV to the level's depth.

A hole in F4's 1s shell, on a 2×2×2 mesh. The settings with the hole are below, and then the last cycles without it and with it.

```
ENCUT = 450
LREAL = Auto
NBANDS = 168
ISMEAR = 0
SIGMA = 0.03
METAGGA = R2SCAN
ICORELEVEL = 2
CLNT = 1
CLN = 1
CLL = 0
CLZ = 1
NELECT = 320.0

       N       E                     dE             d eps       ncg     rms          rms(c)
DAV:   8    -0.620706171985E+03    0.57855E-04   -0.18655E-04  2312   0.910E-02    0.184E-02
DAV:   9    -0.620706178182E+03   -0.61972E-05   -0.89400E-05  1752   0.368E-02
   1 F= -.62070618E+03 E0= -.62070618E+03  d E =-.397599E-15
the core state eigenenergies are
   1-  1s   -669.6952

       N       E                     dE             d eps       ncg     rms          rms(c)
DAV:  25    -0.797418725523E+03   -0.18186E-03   -0.36526E-04  2752   0.594E-02    0.491E-02
DAV:  26    -0.797418740718E+03   -0.15195E-04   -0.87708E-06  1520   0.129E-02
   1 F= -.79741874E+03 E0= -.79741863E+03  d E =-.219322E-03
```

VASP's list of core levels for the supercell without the hole has it at -669.6952 eV. So the hole adds (-797.419) − (-620.706) + (-669.695) + 0.824 = -845.584 eV to the level's depth.

A hole in F5's 1s shell, on a 2×2×2 mesh. The hole pulls an empty level down to the valence top or below it, and the gap, which is negative if an empty level of one spin lies under a filled one of the other, goes from 2.08 to 0.07 eV. Electrons flow into that level, and the charge may spread. The settings with the hole are below, and then the last cycles without it and with it.

```
ENCUT = 450
LREAL = Auto
NBANDS = 168
ISMEAR = 0
SIGMA = 0.03
METAGGA = R2SCAN
ICORELEVEL = 2
CLNT = 1
CLN = 1
CLL = 0
CLZ = 1
NELECT = 320.0

       N       E                     dE             d eps       ncg     rms          rms(c)
DAV:   8    -0.620711423866E+03    0.64326E-04   -0.19640E-04  2384   0.867E-02    0.192E-02
DAV:   9    -0.620711431014E+03   -0.71477E-05   -0.80407E-05  1696   0.341E-02
   1 F= -.62071143E+03 E0= -.62071143E+03  d E =-.523243E-14
the core state eigenenergies are
   1-  1s   -669.5249

       N       E                     dE             d eps       ncg     rms          rms(c)
DAV:  20    -0.797654541972E+03   -0.71331E-04   -0.36368E-05  1504   0.272E-02    0.713E-02
DAV:  21    -0.797654551942E+03   -0.99703E-05   -0.12734E-04  2288   0.451E-02
   1 F= -.79765455E+03 E0= -.79765333E+03  d E =-.244917E-02
```

VASP's list of core levels for the supercell without the hole has it at -669.5249 eV. So the hole adds (-797.653) − (-620.711) + (-669.525) + 0.824 = -845.643 eV to the level's depth.

A hole in Ba2's 3d shell, on a 2×2×2 mesh. The settings with the hole are below, and then the last cycles without it and with it.

```
ENCUT = 450
LREAL = Auto
NBANDS = 168
ISMEAR = 0
SIGMA = 0.03
METAGGA = R2SCAN
ICORELEVEL = 2
CLNT = 2
CLN = 3
CLL = 2
CLZ = 1
NELECT = 320.0

       N       E                     dE             d eps       ncg     rms          rms(c)
DAV:   8    -0.622195666555E+03    0.51535E-04   -0.15897E-04  2232   0.744E-02    0.268E-02
DAV:   9    -0.622195672793E+03   -0.62383E-05   -0.12142E-04  1776   0.652E-02
   1 F= -.62219567E+03 E0= -.62219567E+03  d E =-.857054E-14
the core state eigenenergies are
  29-  1s -37376.6303  2s  -5929.0494  2p  -5322.5012  3s  -1256.3031  3p  -1060.6858
       3d   -776.9538  4s   -244.4241  4p   -180.7166  4d    -87.6908

       N       E                     dE             d eps       ncg     rms          rms(c)
DAV:  28    -0.652311855977E+03    0.47437E-04   -0.74479E-05  1840   0.469E-02    0.224E-01
DAV:  29    -0.652311819068E+03    0.36909E-04   -0.46898E-05  1680   0.344E-02
   1 F= -.65231182E+03 E0= -.65231182E+03  d E =-.213215E-26
```

VASP's list of core levels for the supercell without the hole has it at -776.9538 eV. So the hole adds (-652.312) − (-622.196) + (-776.954) + 0.824 = -806.246 eV to the level's depth.

The hole in Au1 gave nothing, since the electrons didn't settle.

| Site | Depth (eV) | Hole taken from | What it adds (eV) | Sum (eV) |
| --- | --- | --- | --- | --- |
| F1 | 665.963 | F2 | -845.043 | -179.080 |
| F2 | 665.876 | F2 | -845.043 | -179.167 |
| F3 | 666.053 | F3 | -845.160 | -179.107 |
| F4 | 668.626 | F4 | -845.584 | -176.958 |
| F5 | 668.459 | F5 | -845.643 | -177.184 |
| Ba1 | 776.343 | Ba2 | -806.246 | -29.903 |
| Ba2 | 776.352 | Ba2 | -806.246 | -29.895 |

## BaAu2F8, a competing phase

Within 0.02 Å its space group is I-4, and its cell of 22 atoms has these vectors in Å, which fix x, y and z: a₁ = (0.0000, 0.0000, -7.3060); a₂ = (4.8502, -4.8502, -3.6530); a₃ = (-4.8502, -4.8502, 3.6530). Each atom's number in VASP's tables for this cell (a supercell has its own), its site and its fractional coordinates are:

```
  1 F1    0.87088 0.10114 0.40807
  2 F1    0.53720 0.59193 0.10114
  3 F1    0.02799 0.40807 0.89886
  4 F1    0.56394 0.89886 0.59193
  5 F2    0.25440 0.23976 0.67717
  6 F2    0.42278 0.32283 0.23976
  7 F3    0.10017 0.00581 0.79429
  8 F3    0.69413 0.20571 0.00581
  9 F3    0.89403 0.79429 0.99419
 10 F3    0.31168 0.99419 0.20571
 11 F4    0.28146 0.69891 0.34449
 12 F4    0.06302 0.65551 0.69891
 13 F4    0.01962 0.34449 0.30109
 14 F4    0.63589 0.30109 0.65551
 15 F2    0.81698 0.76024 0.32283
 16 F2    0.50585 0.67717 0.76024
 17 Ba1   0.75000 0.50000 0.50000
 18 Ba2   0.50000 0.00000 0.00000
 19 Au1   0.59337 0.44146 0.88213
 20 Au1   0.96517 0.88213 0.55854
 21 Au1   0.15270 0.55854 0.11787
 22 Au1   0.28876 0.11787 0.44146
```

| Site | Atoms in the cell | Neighbours (within 1.2 times either atom's nearest, as they are or scaled by covalent radii, with no atom but hydrogen between; a cation among anions lists only those) |
| --- | --- | --- |
| F1 | 4 | 1 Au at 1.94 Å; 1 Ba at 2.82 Å |
| F2 | 4 | 1 Au at 1.94 Å; 2 Ba at 2.77–3.00 Å |
| F3 | 4 | 1 Au at 1.92 Å; 1 Ba at 2.57 Å |
| F4 | 4 | 1 Au at 1.93 Å; 1 Ba at 2.74 Å |
| Ba1 | 1 | 12 F at 2.74–3.00 Å |
| Ba2 | 1 | 8 F at 2.57–2.77 Å |
| Au1 | 4 | 4 F at 1.92–1.94 Å |

The ground state in r²SCAN, on a 4×4×4 mesh, where the highest filled level is at -0.2474 and the lowest empty one at 2.8252 eV. Its core levels, by atom, are:

```
       N       E                     dE             d eps       ncg     rms          rms(c)
DAV:   9    -0.350838315916E+03   -0.34274E-06   -0.39267E-06  2576   0.184E-02
   1 F= -.35083832E+03 E0= -.35083832E+03  d E =-.148627E-75

the core state eigenenergies are
   1-  1s   -667.9673
   2-  1s   -667.9673
   3-  1s   -667.9673
   4-  1s   -667.9673
   5-  1s   -668.1076
   6-  1s   -668.1076
   7-  1s   -667.8387
   8-  1s   -667.8387
   9-  1s   -667.8387
  10-  1s   -667.8387
  11-  1s   -667.8989
  12-  1s   -667.8989
  13-  1s   -667.8989
  14-  1s   -667.8989
  15-  1s   -668.1076
  16-  1s   -668.1076
  17-  1s -37376.9209  2s  -5929.3361  2p  -5322.7889  3s  -1256.5732  3p  -1060.9560
       3d   -777.2262  4s   -244.6613  4p   -180.9504  4d    -87.9177
  18-  1s -37376.4567  2s  -5928.8785  2p  -5322.3302  3s  -1256.1305  3p  -1060.5132
       3d   -776.7817  4s   -244.2461  4p   -180.5381  4d    -87.5115
  19-  1s -80959.7302  2s -14325.8194  2p -12392.6349  3s  -3399.7135  3p  -2837.4156
       3d  -2238.6679  4s   -748.1603  4p   -562.7314  4d   -339.8416  4f    -92.0789
  20-  1s -80959.7302  2s -14325.8194  2p -12392.6349  3s  -3399.7135  3p  -2837.4155
       3d  -2238.6679  4s   -748.1603  4p   -562.7314  4d   -339.8416  4f    -92.0789
  21-  1s -80959.7302  2s -14325.8194  2p -12392.6349  3s  -3399.7135  3p  -2837.4155
       3d  -2238.6679  4s   -748.1603  4p   -562.7314  4d   -339.8416  4f    -92.0789
  22-  1s -80959.7302  2s -14325.8194  2p -12392.6349  3s  -3399.7135  3p  -2837.4155
       3d  -2238.6679  4s   -748.1603  4p   -562.7314  4d   -339.8416  4f    -92.0789
```

The ground state in LAK, on a 4×4×4 mesh, where the highest filled level is at -0.2699 and the lowest empty one at 2.9464 eV. Its core levels, by atom, are:

```
       N       E                     dE             d eps       ncg     rms          rms(c)
DAV:  10     0.226574955189E+03   -0.34785E-05   -0.36703E-06  2576   0.275E-02
   1 F= 0.22657496E+03 E0= 0.22657496E+03  d E =-.120875E-56

the core state eigenenergies are
   1-  1s   -668.8826
   2-  1s   -668.8826
   3-  1s   -668.8826
   4-  1s   -668.8826
   5-  1s   -669.0092
   6-  1s   -669.0092
   7-  1s   -668.7458
   8-  1s   -668.7458
   9-  1s   -668.7458
  10-  1s   -668.7458
  11-  1s   -668.8129
  12-  1s   -668.8128
  13-  1s   -668.8129
  14-  1s   -668.8129
  15-  1s   -669.0092
  16-  1s   -669.0092
  17-  1s -37403.0324  2s  -5944.3198  2p  -5338.9800  3s  -1262.5412  3p  -1067.1533
       3d   -784.3355  4s   -247.8429  4p   -184.0228  4d    -90.5284
  18-  1s -37402.5454  2s  -5943.8409  2p  -5338.4998  3s  -1262.0790  3p  -1066.6910
       3d   -783.8713  4s   -247.4108  4p   -183.5936  4d    -90.1050
  19-  1s -80993.8952  2s -14347.4441  2p -12416.3422  3s  -3409.4446  3p  -2847.6936
       3d  -2250.2692  4s   -752.8390  4p   -567.3530  4d   -344.5096  4f    -96.1144
  20-  1s -80993.8952  2s -14347.4442  2p -12416.3422  3s  -3409.4446  3p  -2847.6936
       3d  -2250.2693  4s   -752.8390  4p   -567.3530  4d   -344.5096  4f    -96.1144
  21-  1s -80993.8952  2s -14347.4441  2p -12416.3422  3s  -3409.4445  3p  -2847.6936
       3d  -2250.2692  4s   -752.8390  4p   -567.3529  4d   -344.5096  4f    -96.1143
  22-  1s -80993.8952  2s -14347.4441  2p -12416.3422  3s  -3409.4446  3p  -2847.6936
       3d  -2250.2692  4s   -752.8390  4p   -567.3530  4d   -344.5096  4f    -96.1144
```

A level's depth is the highest filled level less its own energy:

| Site | Shell | Depth in r²SCAN (eV) | Depth in LAK (eV) |
| --- | --- | --- | --- |
| F1 | 1s | 667.720 | 668.613 |
| F2 | 1s | 667.860 | 668.739 |
| F3 | 1s | 667.591 | 668.476 |
| F4 | 1s | 667.652 | 668.543 |
| Ba1 | 3d | 776.979 | 784.066 |
| Ba2 | 3d | 776.534 | 783.601 |
| Au1 | 4f | 91.832 | 95.844 |

Its holes are made in a supercell of 66 atoms, in which a hole's images lie at least 9.7 Å away. The electron leaves the cell, whose charge a uniform background cancels.

The charge's images are screened by the electrons' permittivity, which r²SCAN gives, for independent particles and at zero frequency, as:

```
  frequency dependent      REAL DIELECTRIC FUNCTION (independent particle, no local field effects) density-density
     E(ev)        X           Y           Z
  ------------------------------------------------
    0.000000    3.298439    3.298439    2.660557
```

Only the diagonal is shown and used.

With it, Ewald's sum for a point charge in this supercell gives 0.648 eV, which the images have taken off the hole's energy and is added back.

A hole in F1's 1s shell, on a 2×2×2 mesh. The settings with the hole are below, and then the last cycles without it and with it.

```
ENCUT = 450
LREAL = Auto
NBANDS = 274
ISMEAR = 0
SIGMA = 0.03
METAGGA = R2SCAN
ICORELEVEL = 2
CLNT = 1
CLN = 1
CLL = 0
CLZ = 1
NELECT = 528.0

       N       E                     dE             d eps       ncg     rms          rms(c)
DAV:   7    -0.105101992722E+04   -0.12076E-03   -0.28610E-04  4215   0.456E-02    0.288E-02
DAV:   8    -0.105101994408E+04   -0.16855E-04   -0.25419E-05  2640   0.283E-02
   1 F= -.10510199E+04 E0= -.10510199E+04  d E =-.500226E-21
the core state eigenenergies are
   1-  1s   -669.1551

       N       E                     dE             d eps       ncg     rms          rms(c)
DAV:  13    -0.122817118974E+04   -0.46404E-04   -0.96504E-04  4815   0.837E-02    0.810E-02
DAV:  14    -0.122817118791E+04    0.18317E-05   -0.51646E-05  2880   0.322E-02
   1 F= -.12281712E+04 E0= -.12281712E+04  d E =-.289513E-19
```

VASP's list of core levels for the supercell without the hole has it at -669.1551 eV. So the hole adds (-1228.171) − (-1051.020) + (-669.155) + 0.648 = -845.658 eV to the level's depth.

A hole in F2's 1s shell, on a 2×2×2 mesh. The settings with the hole are below, and then the last cycles without it and with it.

```
ENCUT = 450
LREAL = Auto
NBANDS = 274
ISMEAR = 0
SIGMA = 0.03
METAGGA = R2SCAN
ICORELEVEL = 2
CLNT = 1
CLN = 1
CLL = 0
CLZ = 1
NELECT = 528.0

       N       E                     dE             d eps       ncg     rms          rms(c)
DAV:   7    -0.105101914774E+04   -0.10492E-03   -0.23282E-04  3825   0.394E-02    0.270E-02
DAV:   8    -0.105101916058E+04   -0.12839E-04   -0.22205E-05  2640   0.257E-02
   1 F= -.10510192E+04 E0= -.10510192E+04  d E =-.426190E-21
the core state eigenenergies are
   1-  1s   -669.2994

       N       E                     dE             d eps       ncg     rms          rms(c)
DAV:  13    -0.122796636046E+04   -0.13997E-04   -0.14520E-03  4830   0.110E-01    0.822E-02
DAV:  14    -0.122796635836E+04    0.21014E-05   -0.12067E-04  3570   0.418E-02
   1 F= -.12279664E+04 E0= -.12279664E+04  d E =-.156314E-11
```

VASP's list of core levels for the supercell without the hole has it at -669.2994 eV. So the hole adds (-1227.966) − (-1051.019) + (-669.299) + 0.648 = -845.599 eV to the level's depth.

A hole in F3's 1s shell, on a 2×2×2 mesh. The settings with the hole are below, and then the last cycles without it and with it.

```
ENCUT = 450
LREAL = Auto
NBANDS = 274
ISMEAR = 0
SIGMA = 0.03
METAGGA = R2SCAN
ICORELEVEL = 2
CLNT = 1
CLN = 1
CLL = 0
CLZ = 1
NELECT = 528.0

       N       E                     dE             d eps       ncg     rms          rms(c)
DAV:   7    -0.105102748617E+04   -0.96666E-04   -0.23598E-04  3945   0.401E-02    0.276E-02
DAV:   8    -0.105102749996E+04   -0.13784E-04   -0.21389E-05  2640   0.237E-02
   1 F= -.10510275E+04 E0= -.10510275E+04  d E =-.391052E-21
the core state eigenenergies are
   1-  1s   -669.0158

       N       E                     dE             d eps       ncg     rms          rms(c)
DAV:  13    -0.122823111051E+04    0.35245E-04   -0.95842E-04  4800   0.813E-02    0.742E-02
DAV:  14    -0.122823110660E+04    0.39096E-05   -0.50303E-05  2865   0.250E-02
   1 F= -.12282311E+04 E0= -.12282311E+04  d E =-.450799E-21
```

VASP's list of core levels for the supercell without the hole has it at -669.0158 eV. So the hole adds (-1228.231) − (-1051.027) + (-669.016) + 0.648 = -845.572 eV to the level's depth.

The hole in Ba1 gave nothing, since the electrons didn't settle.

A hole in Ba2's 3d shell, on a 2×2×2 mesh. The settings with the hole are below, and then the last cycles without it and with it.

```
ENCUT = 450
LREAL = Auto
NBANDS = 274
ISMEAR = 0
SIGMA = 0.03
METAGGA = R2SCAN
ICORELEVEL = 2
CLNT = 2
CLN = 3
CLL = 2
CLZ = 1
NELECT = 528.0

       N       E                     dE             d eps       ncg     rms          rms(c)
DAV:   7    -0.105248392847E+04   -0.12063E-03   -0.23719E-03  2296   0.167E-01    0.829E-02
DAV:   8    -0.105248386465E+04    0.63827E-04   -0.18878E-04  1480   0.870E-02
   1 F= -.10524839E+04 E0= -.10524839E+04  d E =-.260893E-21
the core state eigenenergies are
  49-  1s -37377.2644  2s  -5929.6856  2p  -5323.1374  3s  -1256.9367  3p  -1061.3194
       3d   -777.5880  4s   -245.0508  4p   -181.3426  4d    -88.3157

       N       E                     dE             d eps       ncg     rms          rms(c)
DAV:  29    -0.108182065043E+04    0.19107E-03   -0.31412E-04  1880   0.664E-02    0.172E-01
DAV:  30    -0.108182061270E+04    0.37730E-04   -0.22246E-04  1520   0.882E-02
   1 F= -.10818206E+04 E0= -.10818206E+04  d E =-.341073E-19
```

VASP's list of core levels for the supercell without the hole has it at -777.5880 eV. So the hole adds (-1081.821) − (-1052.484) + (-777.588) + 0.648 = -806.277 eV to the level's depth.

The hole in Au1 gave nothing, since the electrons didn't settle.

| Site | Depth (eV) | Hole taken from | What it adds (eV) | Sum (eV) |
| --- | --- | --- | --- | --- |
| F1 | 667.720 | F1 | -845.658 | -177.939 |
| F2 | 667.860 | F2 | -845.599 | -177.739 |
| F3 | 667.591 | F3 | -845.572 | -177.980 |
| F4 | 667.652 | F3 | -845.572 | -177.920 |
| Ba1 | 776.979 | Ba2 | -806.277 | -29.298 |
| Ba2 | 776.534 | Ba2 | -806.277 | -29.743 |

## BaF2, a competing phase

Within 0.02 Å its space group is Fm-3m, and its cell of 3 atoms has these vectors in Å, which fix x, y and z: a₁ = (0.0000, 3.0827, 3.0827); a₂ = (3.0827, 0.0000, 3.0827); a₃ = (3.0827, 3.0827, 0.0000). Each atom's number in VASP's tables for this cell (a supercell has its own), its site and its fractional coordinates are:

```
  1 F1    0.75000 0.75000 0.75000
  2 F1    0.25000 0.25000 0.25000
  3 Ba1   0.50000 0.50000 0.50000
```

| Site | Atoms in the cell | Neighbours (within 1.2 times either atom's nearest, as they are or scaled by covalent radii, with no atom but hydrogen between; a cation among anions lists only those) |
| --- | --- | --- |
| F1 | 2 | 4 Ba at 2.67 Å; 6 F at 3.08 Å |
| Ba1 | 1 | 8 F at 2.67 Å |

The ground state in r²SCAN, on a 7×7×7 mesh, where the highest filled level is at -0.4634 and the lowest empty one at 7.0273 eV. Its core levels, by atom, are:

```
       N       E                     dE             d eps       ncg     rms          rms(c)
DAV:   8    -0.465370116434E+02   -0.34674E-06   -0.25084E-07  1568   0.391E-03
   1 F= -.46537012E+02 E0= -.46537012E+02  d E =-.132787E-19

the core state eigenenergies are
   1-  1s   -665.9809
   2-  1s   -665.9809
   3-  1s -37375.5669  2s  -5927.9896  2p  -5321.4410  3s  -1255.2478  3p  -1059.6305
       3d   -775.8981  4s   -243.3774  4p   -179.6708  4d    -86.6473
```

The ground state in LAK, on a 7×7×7 mesh, where the highest filled level is at -0.4324 and the lowest empty one at 6.6624 eV. Its core levels, by atom, are:

```
       N       E                     dE             d eps       ncg     rms          rms(c)
DAV:  11     0.201387508322E+02    0.48244E-06   -0.31613E-08   944   0.144E-03
   1 F= 0.20138751E+02 E0= 0.20138751E+02  d E =-.899267E-36

the core state eigenenergies are
   1-  1s   -666.9037
   2-  1s   -666.9037
   3-  1s -37401.6679  2s  -5942.9661  2p  -5337.6244  3s  -1261.2124  3p  -1065.8244
       3d   -783.0037  4s   -246.5608  4p   -182.7452  4d    -89.2594
```

A level's depth is the highest filled level less its own energy:

| Site | Shell | Depth in r²SCAN (eV) | Depth in LAK (eV) |
| --- | --- | --- | --- |
| F1 | 1s | 665.518 | 666.471 |
| Ba1 | 3d | 775.435 | 782.571 |

Its holes are made in a supercell of 24 atoms, in which a hole's images lie at least 8.7 Å away. The electron leaves the cell, whose charge a uniform background cancels.

The charge's images are screened by the electrons' permittivity, which r²SCAN gives, for independent particles and at zero frequency, as:

```
  frequency dependent      REAL DIELECTRIC FUNCTION (independent particle, no local field effects) density-density
     E(ev)        X           Y           Z          XY          YZ          ZX
  --------------------------------------------------------------------------------------------------------------
    0.000000    2.372053    2.372053    2.372053   -0.000000    0.000000   -0.000000
```

With it, Ewald's sum for a point charge in this supercell gives 1.129 eV, which the images have taken off the hole's energy and is added back.

A hole in F1's 1s shell, on a 3×3×3 mesh. The settings with the hole are below, and then the last cycles without it and with it.

```
ENCUT = 450
LREAL = Auto
NBANDS = 104
ISMEAR = 0
SIGMA = 0.03
METAGGA = R2SCAN
ICORELEVEL = 2
CLNT = 1
CLN = 1
CLL = 0
CLZ = 1
NELECT = 192.0

       N       E                     dE             d eps       ncg     rms          rms(c)
DAV:   7    -0.360467191996E+03   -0.45775E-04   -0.16303E-04   960   0.789E-02    0.147E-02
DAV:   8    -0.360467189418E+03    0.25781E-05   -0.16179E-05   448   0.327E-02
   1 F= -.36046719E+03 E0= -.36046719E+03  d E =-.711231E-25
the core state eigenenergies are
   1-  1s   -668.3037

       N       E                     dE             d eps       ncg     rms          rms(c)
DAV:  13    -0.538148110546E+03   -0.28969E-04   -0.31187E-05   560   0.345E-02    0.228E-02
DAV:  14    -0.538148109434E+03    0.11118E-05   -0.71123E-05   712   0.451E-02
   1 F= -.53814811E+03 E0= -.53814811E+03  d E =-.612938E-17
```

VASP's list of core levels for the supercell without the hole has it at -668.3037 eV. So the hole adds (-538.148) − (-360.467) + (-668.304) + 1.129 = -844.856 eV to the level's depth.

A hole in Ba1's 3d shell, on a 3×3×3 mesh. The settings with the hole are below, and then the last cycles without it and with it.

```
ENCUT = 450
LREAL = Auto
NBANDS = 104
ISMEAR = 0
SIGMA = 0.03
METAGGA = R2SCAN
ICORELEVEL = 2
CLNT = 2
CLN = 3
CLL = 2
CLZ = 1
NELECT = 192.0

       N       E                     dE             d eps       ncg     rms          rms(c)
DAV:   7    -0.361976384772E+03   -0.25513E-04   -0.17069E-04   808   0.584E-02    0.191E-02
DAV:   8    -0.361976383252E+03    0.15200E-05   -0.19715E-05   488   0.420E-02
   1 F= -.36197638E+03 E0= -.36197638E+03  d E =-.404069E-26
the core state eigenenergies are
  17-  1s -37377.4336  2s  -5929.8564  2p  -5323.3077  3s  -1257.1148  3p  -1061.4975
       3d   -777.7651  4s   -245.2449  4p   -181.5384  4d    -88.5150

       N       E                     dE             d eps       ncg     rms          rms(c)
DAV:  28    -0.391346963111E+03   -0.46218E-04   -0.88652E-05   592   0.705E-02    0.120E-01
DAV:  29    -0.391346947939E+03    0.15172E-04   -0.24255E-05   568   0.412E-02
   1 F= -.39134695E+03 E0= -.39134695E+03  d E =-.125112E-18
```

VASP's list of core levels for the supercell without the hole has it at -777.7651 eV. So the hole adds (-391.347) − (-361.976) + (-777.765) + 1.129 = -806.007 eV to the level's depth.

| Site | Depth (eV) | Hole taken from | What it adds (eV) | Sum (eV) |
| --- | --- | --- | --- | --- |
| F1 | 665.518 | F1 | -844.856 | -179.339 |
| Ba1 | 775.435 | Ba1 | -806.007 | -30.572 |

## Shifts

The mean of F's sums in BaAu2F8, weighted by atoms, is -177.894 eV. So F1's line lies at -179.080 − (-177.894) = -1.19 eV from it. The column without the hole is the same difference of the depths alone, and the error bar is how much that changes in LAK.

| Element | Reference | Mean of its sums (eV) |
| --- | --- | --- |
| F | BaAu2F8 | -177.894 |
| Ba | BaAu2F8 | -29.520 |

| Line | Phase | Site | Atoms | Reference | Shift (eV) | That shell's level, without the hole (eV) | Own hole |
| --- | --- | --- | --- | --- | --- | --- | --- |
| F 1s | S1 | F1 | 2 | BaAu2F8 | -1.19 ± 0.90 | -1.74 | no |
| F 1s | S1 | F2 | 2 | BaAu2F8 | -1.27 ± 0.86 | -1.83 | yes |
| F 1s | S1 | F3 | 2 | BaAu2F8 | -1.21 ± 0.90 | -1.65 | yes |
| F 1s | S1 | F4 | 4 | BaAu2F8 | +0.94 ± 0.90 | +0.92 | yes |
| F 1s | S1 | F5 | 4 | BaAu2F8 | +0.71 ± 0.91 | +0.75 | yes |
| F 1s | BaAu2F8 | F1 | 4 | BaAu2F8 | -0.04 ± 0.01 | +0.01 | yes |
| F 1s | BaAu2F8 | F2 | 4 | BaAu2F8 | +0.16 ± 0.01 | +0.15 | yes |
| F 1s | BaAu2F8 | F3 | 4 | BaAu2F8 | -0.09 ± <0.01 | -0.11 | yes |
| F 1s | BaAu2F8 | F4 | 4 | BaAu2F8 | -0.03 ± <0.01 | -0.05 | no |
| F 1s | BaF2 | F1 | 2 | BaAu2F8 | -1.44 ± 0.07 | -2.19 | yes |
| Ba 3d | S1 | Ba1 | 2 | BaAu2F8 | -0.38 ± 0.09 | -0.41 | no |
| Ba 3d | S1 | Ba2 | 2 | BaAu2F8 | -0.37 ± 0.09 | -0.40 | yes |
| Ba 3d | BaAu2F8 | Ba1 | 1 | BaAu2F8 | +0.22 ± 0.01 | +0.22 | no |
| Ba 3d | BaAu2F8 | Ba2 | 1 | BaAu2F8 | -0.22 ± 0.01 | -0.22 | yes |
| Ba 3d | BaF2 | Ba1 | 1 | BaAu2F8 | -1.05 ± 0.06 | -1.32 | yes |

Where a hole closes the gap in one of two crystals that are compared, that crystal's correction for images is added to the ± of that line's shifts and spacings, and where it does in both, the difference between their corrections is.

The spacing of two elements' lines needs no valence top, and no correction for images while both holes stay compact, so its change from a competing phase is the surer mark. Its error bar is how much the same change, taken from the depths alone, differs in LAK.

| Lines | Phase | Competing phase | Difference of the mean sums (eV) | The same in the competing phase (eV) | Change (eV) |
| --- | --- | --- | --- | --- | --- |
| Ba 3d − F 1s | S1 | BaAu2F8 | 148.049 | 148.374 | -0.32 ± 0.84 |
| Ba 3d − F 1s | S1 | BaF2 | 148.049 | 148.766 | -0.72 ± 0.84 |

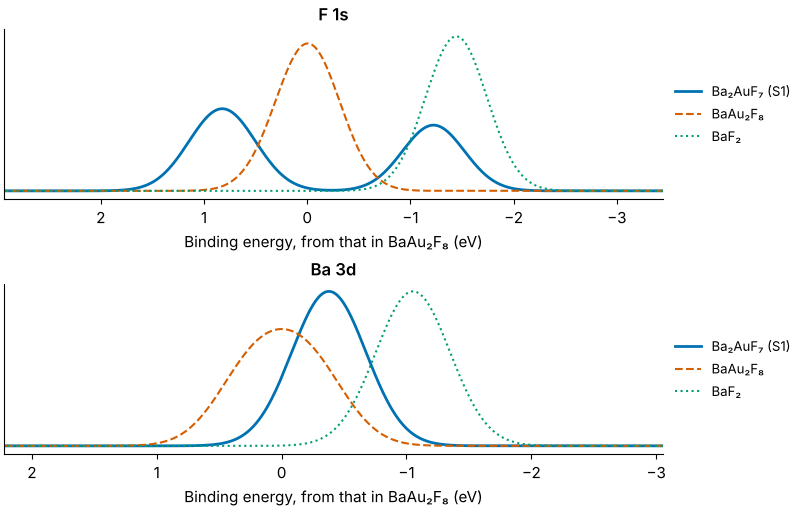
The core-level photoemission lines of Ba2AuF7 (S1) and of its competing phases, with a core hole, in r²SCAN. Each crystal's energies are counted from its own valence top, or Fermi level if it has no gap, so unless both are metals, an offset between two crystals' lines includes the difference between those zeros. Each panel's zero is the mean line of the phase that its axis names. Lines are drawn 0.7 eV wide, without spin–orbit partners or satellites.

## Wall times

Each is the whole time from the start to the converged result. Like runs can differ several times over from one machine to another.

```
VASP, r²SCAN, core levels, Ba2AuF7 (S1), 20 atoms, 500 eV, 5×4×3 k-points: 3.8 min on 16 virtual CPU cores (AMD EPYC)
VASP, LAK, core levels, Ba2AuF7 (S1), 20 atoms, 500 eV, 5×4×3 k-points: 3.1 min on 16 virtual CPU cores (Intel(R) Xeon(R) Processor)
VASP, r²SCAN, permittivity, Ba2AuF7 (S1), 20 atoms, 450 eV, 5×4×3 k-points: 4.3 min on 16 virtual CPU cores (Intel(R) Xeon(R) Processor)
VASP, r²SCAN, ground state, a hole in F2's 1s and its K edge, Ba2AuF7 (S1), 40 atoms, 450 eV, 2×2×2 k-points, then 528 bands on 3×3×3: 11.0 min on 16 virtual CPU cores (AMD EPYC)
VASP, r²SCAN, ground state, a hole in F3's 1s and its K edge, Ba2AuF7 (S1), 40 atoms, 450 eV, 2×2×2 k-points, then 528 bands on 3×3×3: 9.7 min on 16 virtual CPU cores (AMD EPYC)
VASP, r²SCAN, ground state, a hole in F4's 1s and its K edge, Ba2AuF7 (S1), 40 atoms, 450 eV, 2×2×2 k-points, then 528 bands on 3×3×3: 9.7 min on 16 virtual CPU cores (AMD EPYC)
VASP, r²SCAN, ground state, a hole in F5's 1s and its K edge, Ba2AuF7 (S1), 40 atoms, 450 eV, 2×2×2 k-points, then 528 bands on 3×3×3: 10.0 min on 16 virtual CPU cores (AMD EPYC)
VASP, r²SCAN, ground state and a hole in Ba2's 3d, Ba2AuF7 (S1), 40 atoms, 450 eV, 2×2×2 k-points: 6.9 min on 16 virtual CPU cores (Intel(R) Xeon(R) Processor @ 2.80GHz)
VASP, r²SCAN, core levels, BaAu2F8, 22 atoms, 500 eV, 4×4×4 k-points: 3.1 min on 16 virtual CPU cores (AMD EPYC)
VASP, LAK, core levels, BaAu2F8, 22 atoms, 500 eV, 4×4×4 k-points: 1.6 min on 16 virtual CPU cores (AMD EPYC)
VASP, r²SCAN, permittivity, BaAu2F8, 22 atoms, 450 eV, 4×3×3 k-points: 3.8 min on 16 virtual CPU cores (Intel(R) Xeon(R) Processor)
VASP, r²SCAN, ground state, a hole in F1's 1s and its K edge, BaAu2F8, 66 atoms, 450 eV, 2×2×2 k-points, then 900 bands on 3×3×3: 15.9 min on 60 virtual CPU cores (Intel(R) Xeon(R) Processor)
VASP, r²SCAN, ground state, a hole in F2's 1s and its K edge, BaAu2F8, 66 atoms, 450 eV, 2×2×2 k-points, then 900 bands on 3×3×3: 11.4 min on 60 virtual CPU cores (Intel(R) Xeon(R) Processor)
VASP, r²SCAN, ground state, a hole in F3's 1s and its K edge, BaAu2F8, 66 atoms, 450 eV, 2×2×2 k-points, then 900 bands on 3×3×3: 9.6 min on 60 virtual CPU cores (Intel(R) Xeon(R) Processor)
VASP, r²SCAN, ground state and a hole in Ba2's 3d, BaAu2F8, 66 atoms, 450 eV, 2×2×2 k-points: 32.1 min on 16 virtual CPU cores (AMD EPYC)
VASP, r²SCAN, core levels, BaF2, 3 atoms, 500 eV, 7×7×7 k-points: 0.25 min on 16 virtual CPU cores (AMD EPYC)
VASP, LAK, core levels, BaF2, 3 atoms, 500 eV, 7×7×7 k-points: 0.53 min on 16 virtual CPU cores (Intel(R) Xeon(R) Processor)
VASP, r²SCAN, permittivity, BaF2, 3 atoms, 450 eV, 6×6×6 k-points: 0.35 min on 16 virtual CPU cores (Intel(R) Xeon(R) Processor @ 2.80GHz)
VASP, r²SCAN, ground state, a hole in F1's 1s and its K edge, BaF2, 24 atoms, 450 eV, 3×3×3 k-points, then 368 bands on 4×4×4: 1.9 min on 16 virtual CPU cores (Intel(R) Xeon(R) Processor)
VASP, r²SCAN, ground state and a hole in Ba1's 3d, BaF2, 24 atoms, 450 eV, 3×3×3 k-points: 1.3 min on 16 virtual CPU cores (Intel(R) Xeon(R) Processor)
```
